# The orderings of LiInAgAuI6 on framework F2

The nominal charges in LiInAgAuI6 are Li +1, In +3, Ag +1, Au +1 and I -1. This lists ways in which its elements can be arranged on one framework, each relaxed, atoms and cell together. These energies come from a learned interatomic potential, not from DFT, and are for static structures at zero pressure.

Framework F2 was taken from state S49. In its cell of 40 atoms, Li, Ag and Au share sites, which gives 34650 arrangements. With the shared sites taken as alike it has space group Ima2, and 4 symmetry operations map the cell on itself. 970 distinct ones were relaxed. A lattice cluster expansion proposed most of them, by importance sampling, but every energy is the potential's own. In 359 the atoms left the framework as they relaxed.

The mean cell, in Å and degrees: a 11.644, b 11.662, c 12.432, α 74.6, β 74.3, γ 106.7
Its other atoms, in fractional coordinates:
In 0.250 0.750 0.747
In 0.751 0.250 0.749
In 0.250 0.749 0.249
In 0.749 0.252 0.248
I 0.148 0.147 0.309
I 0.853 0.853 0.182
I 0.649 0.652 0.534
I 0.356 0.352 0.957
I 0.308 0.966 0.556
I 0.033 0.704 0.933
I 0.191 0.532 0.696
I 0.464 0.796 0.803
I 0.793 0.464 0.805
I 0.535 0.190 0.696
I 0.968 0.308 0.558
I 0.704 0.034 0.935
I 0.152 0.150 0.812
I 0.853 0.854 0.679
I 0.648 0.651 0.031
I 0.350 0.347 0.459
I 0.306 0.965 0.059
I 0.036 0.703 0.435
I 0.193 0.532 0.195
I 0.467 0.795 0.301
I 0.794 0.467 0.304
I 0.533 0.190 0.194
I 0.967 0.308 0.058
I 0.704 0.036 0.432
The shared sites:
1 0.927 0.092 0.502
2 0.091 0.930 0.504
3 0.568 0.411 0.519
4 0.409 0.569 0.512
5 0.507 0.505 0.748
6 0.998 0.999 0.250
7 0.926 0.086 0.001
8 0.087 0.921 0.000
9 0.571 0.410 0.024
10 0.410 0.570 0.013
11 0.506 0.514 0.252
12 0.995 0.995 0.756

Each line gives the elements on the shared sites in that order, the space group before relaxing if it isn't P1, the number of arrangements that symmetry makes the same as this one, the relaxed volume in Å³/atom, and the energy in meV per atom above the lowest state of LiInAgAuI6 that the search found. These are the 100 lowest of the 970, in no order.

Ag Ag Li Li Au Au Ag Ag Li Li Au Au, Cm, ×1, 36.16, +2.0
Li Ag Li Li Au Au Ag Ag Au Ag Li Au, ×4, 36.16, +10.6, left the framework
Ag Au Li Li Au Au Li Ag Ag Ag Au Li, ×4, 36.18, +10.8
Li Ag Ag Li Au Au Li Ag Ag Li Au Au, Cc, ×2, 36.19, +3.1
Au Ag Li Li Au Ag Li Li Ag Ag Au Au, ×4, 36.14, +10.1
Ag Ag Ag Ag Au Au Li Li Li Li Au Au, Cm, ×2, 36.13, +2.4
Au Ag Li Ag Au Au Li Li Li Ag Au Ag, ×4, 36.24, +10.4
Li Ag Li Li Au Au Ag Ag Ag Au Li Au, ×4, 36.16, +10.9
Ag Ag Au Li Au Au Ag Li Li Li Ag Au, ×4, 36.09, +10.3
Li Ag Au Li Au Au Ag Ag Ag Li Li Au, ×4, 36.12, +10.5, left the framework
Li Li Ag Au Ag Au Ag Ag Li Li Au Au, ×4, 36.20, +10.0
Ag Li Li Ag Ag Au Li Li Ag Au Au Au, ×4, 36.19, +10.6
Ag Li Li Ag Au Au Li Ag Li Ag Au Au, ×4, 36.22, +3.3
Ag Ag Ag Au Au Au Li Li Li Li Ag Au, ×4, 36.14, +10.0
Li Ag Li Li Au Au Ag Li Ag Ag Au Au, ×4, 36.18, +2.7
Li Ag Ag Au Ag Au Li Li Li Ag Au Au, ×4, 36.25, +10.6
Ag Ag Li Li Li Au Li Ag Au Ag Au Au, ×4, 36.12, +10.6
Li Ag Li Ag Au Au Ag Au Li Ag Au Li, ×4, 36.22, +11.1
Ag Ag Ag Li Au Au Li Ag Li Li Au Au, ×4, 36.23, +2.7
Au Li Ag Li Au Ag Li Li Ag Ag Au Au, ×4, 36.10, +10.4
Li Li Li Ag Au Au Ag Au Ag Li Au Ag, ×4, 36.17, +10.4
Ag Li Ag Li Au Au Ag Ag Li Li Au Au, ×4, 36.19, +2.7
Li Li Ag Li Au Au Ag Li Ag Ag Au Au, ×4, 36.22, +2.7
Ag Li Ag Li Au Au Au Ag Li Li Au Ag, ×4, 36.19, +10.5
Li Li Ag Ag Au Li Au Li Ag Ag Au Au, ×4, 36.10, +10.2, left the framework
Au Ag Ag Li Au Au Li Li Ag Ag Au Li, ×4, 36.14, +11.0, left the framework
Ag Ag Li Ag Au Li Au Li Li Ag Au Au, ×4, 36.18, +11.0
Li Ag Li Li Au Au Au Ag Ag Li Au Ag, ×4, 36.21, +10.6
Li Ag Ag Au Au Au Li Li Ag Li Ag Au, ×4, 36.20, +10.6
Au Ag Ag Li Au Li Li Li Ag Ag Au Au, ×4, 36.15, +10.6
Li Li Li Ag Au Ag Au Ag Ag Li Au Au, ×4, 36.23, +10.2, left the framework
Li Ag Li Li Au Au Ag Au Li Ag Au Ag, ×4, 36.22, +10.5
Ag Li Ag Li Au Au Au Ag Li Ag Au Li, ×4, 36.22, +11.0
Li Ag Li Ag Au Au Li Ag Li Ag Au Au, ×2, 36.25, +3.6
Ag Ag Li Au Au Au Li Li Ag Li Ag Au, ×4, 36.12, +10.7
Li Li Li Ag Au Au Ag Ag Li Ag Au Au, ×4, 36.18, +2.9
Ag Au Li Li Au Au Li Li Ag Ag Au Ag, ×4, 36.21, +9.9
Ag Ag Li Li Au Au Li Li Ag Ag Au Au, Cm, ×2, 36.15, +2.3
Li Ag Ag Au Au Au Ag Li Li Ag Li Au, ×4, 36.18, +11.1
Ag Ag Li Ag Au Au Li Li Ag Li Au Au, ×4, 36.18, +2.7
Li Li Ag Li Ag Au Li Ag Au Ag Au Au, ×4, 36.19, +10.5
Li Li Li Ag Au Au Ag Au Ag Ag Au Li, ×4, 36.14, +10.6
Au Ag Ag Ag Au Au Ag Li Li Li Au Li, ×4, 36.18, +10.5, left the framework
Li Ag Li Ag Ag Au Li Li Au Ag Au Au, ×4, 36.23, +10.9
Li Li Li Au Au Au Ag Ag Li Ag Ag Au, ×4, 36.09, +10.8
Ag Li Au Ag Ag Au Ag Li Li Li Au Au, ×4, 36.23, +10.5
Ag Li Ag Li Au Au Li Li Ag Ag Au Au, ×4, 36.22, +2.7
Li Ag Li Li Li Au Ag Ag Ag Au Au Au, ×4, 36.12, +10.6, left the framework
Li Au Ag Ag Au Au Li Ag Ag Li Au Li, ×4, 36.17, +10.4, left the framework
Ag Ag Li Li Au Au Au Ag Li Ag Au Li, ×4, 36.24, +10.9
Li Ag Ag Au Au Au Ag Ag Li Li Li Au, ×4, 36.15, +10.6
Li Ag Au Ag Au Au Li Ag Li Li Ag Au, ×4, 36.16, +10.6
Ag Ag Li Li Au Au Li Ag Ag Li Au Au, ×4, 36.18, +2.6
Ag Ag Ag Au Li Au Li Li Li Ag Au Au, ×4, 36.16, +10.8, left the framework
Ag Li Li Li Au Au Ag Ag Ag Li Au Au, ×4, 36.25, +2.8
Ag Au Ag Li Au Ag Ag Li Li Li Au Au, ×4, 36.22, +10.9
Li Li Li Ag Au Ag Ag Au Ag Li Au Au, ×4, 36.24, +10.3
Li Ag Li Li Ag Au Ag Li Au Ag Au Au, ×4, 36.15, +10.3
Ag Au Li Li Au Au Ag Li Ag Li Au Ag, ×4, 36.23, +10.4
Li Ag Ag Au Au Au Li Li Li Ag Ag Au, ×4, 36.18, +10.4
Au Ag Li Li Au Ag Li Ag Li Ag Au Au, ×4, 36.20, +10.8
Ag Au Li Li Au Ag Ag Li Li Ag Au Au, ×4, 36.20, +10.7
Ag Li Li Ag Au Au Li Ag Ag Au Li Au, ×4, 36.21, +11.0
Ag Li Li Ag Li Au Ag Ag Li Au Au Au, ×4, 36.12, +10.7, left the framework
Au Li Ag Ag Au Li Li Li Ag Ag Au Au, ×4, 36.11, +10.0
Ag Li Li Li Au Au Li Ag Ag Au Ag Au, ×4, 36.24, +10.4
Au Ag Li Li Au Au Li Ag Ag Li Au Ag, ×4, 36.24, +10.2
Li Ag Li Au Au Au Ag Ag Li Li Ag Au, ×4, 36.09, +10.5
Li Li Ag Ag Au Au Ag Li Li Ag Au Au, ×4, 36.22, +2.6
Ag Ag Li Li Au Li Li Au Ag Ag Au Au, ×4, 36.14, +10.4, left the framework
Ag Li Li Ag Au Au Li Ag Ag Li Au Au, Cc, ×2, 36.22, +3.1
Ag Ag Li Li Au Au Ag Au Li Ag Au Li, ×4, 36.23, +11.0
Li Ag Ag Ag Au Au Li Ag Li Li Au Au, ×4, 36.19, +2.9
Ag Li Li Au Li Au Ag Ag Li Ag Au Au, ×4, 36.14, +10.4, left the framework
Ag Li Ag Au Ag Au Ag Li Li Li Au Au, ×4, 36.25, +10.5
Li Li Ag Ag Au Li Au Ag Li Ag Au Au, ×4, 36.20, +11.1
Ag Ag Li Li Au Au Ag Li Ag Au Li Au, ×4, 36.17, +10.7
Li Li Li Ag Li Au Ag Ag Ag Au Au Au, ×4, 36.14, +10.7, left the framework
Ag Au Ag Ag Au Li Li Li Ag Li Au Au, ×4, 36.14, +10.6, left the framework
Li Li Ag Li Ag Au Ag Li Ag Au Au Au, ×4, 36.23, +10.9
Li Ag Ag Li Au Au Li Ag Li Ag Au Au, ×4, 36.21, +3.2
Li Ag Ag Ag Au Li Li Au Ag Li Au Au, ×4, 36.14, +10.8, left the framework
Li Li Li Ag Au Au Ag Li Ag Ag Au Au, ×4, 36.19, +2.7
Ag Ag Ag Li Au Au Au Li Li Li Au Ag, ×4, 36.20, +11.0
Au Li Ag Li Au Li Ag Ag Li Ag Au Au, ×4, 36.16, +11.1
Ag Li Li Li Ag Au Ag Li Au Ag Au Au, ×4, 36.14, +10.3
Li Au Ag Li Au Ag Ag Ag Li Li Au Au, ×4, 36.20, +10.8
Li Li Ag Au Ag Au Li Ag Li Ag Au Au, ×4, 36.24, +10.6
Ag Li Ag Li Au Au Li Ag Li Ag Au Au, Cc, ×2, 36.24, +3.1
Ag Ag Li Li Li Au Ag Ag Au Li Au Au, ×4, 36.12, +9.9
Ag Li Ag Ag Ag Au Li Li Au Li Au Au, ×4, 36.17, +11.0
Ag Ag Au Ag Au Au Li Ag Li Li Li Au, ×4, 36.15, +10.7, left the framework
Li Li Ag Ag Au Au Li Li Ag Ag Au Au, Cm, ×1, 36.20, +1.9
Li Li Li Ag Au Au Ag Li Au Ag Ag Au, ×4, 36.22, +10.5
Ag Li Ag Li Li Au Ag Li Au Ag Au Au, ×4, 36.19, +11.0
Li Ag Li Ag Au Ag Ag Au Li Li Au Au, ×4, 36.24, +10.2, left the framework
Ag Ag Ag Li Au Au Li Au Li Li Au Ag, ×4, 36.12, +10.9
Li Ag Li Ag Au Au Li Li Au Ag Ag Au, ×4, 36.26, +10.4
Ag Li Ag Li Ag Au Li Li Au Ag Au Au, ×4, 36.19, +10.4
Li Li Ag Au Au Au Li Li Ag Ag Ag Au, ×4, 36.21, +10.3

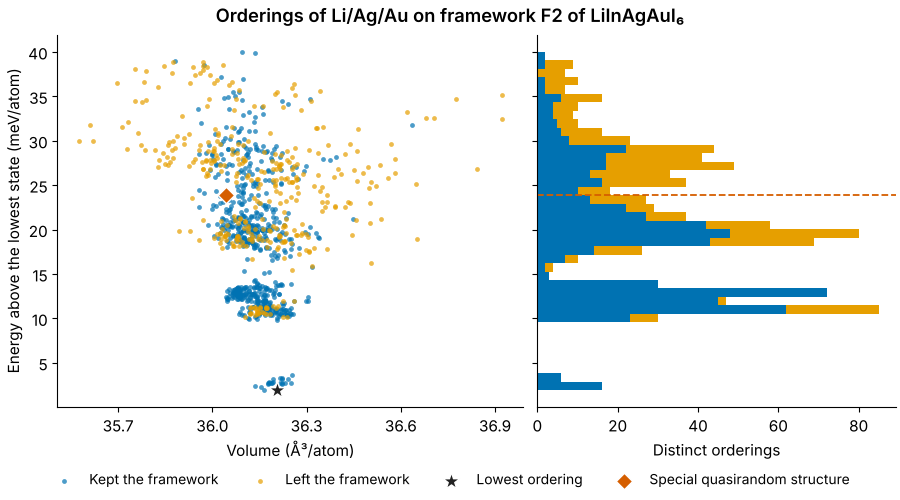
A sample of 970 orderings of Li/Ag/Au in the 40-atom cell of framework F2, weighted towards low energies, lies from +1.9 to +40.0 meV/atom once relaxed. The special quasirandom structure lies at +23.9. In 359 the atoms left the framework.
